# Photoelasticity: Ba5Mg4Br18, polymorph S1

The nominal charges in Ba5Mg4Br18 are Ba +2, Mg +2 and Br -1.

The modes are from r²SCAN+rVV10, and the response to a field from r²SCAN, in our DFT code.

A strain changes the refractive indices. The photoelastic tensor p is the slope of the inverse of ε∞ against the strain.

The relaxed cell was strained in each of the six ways, in both senses, with the atoms held at their fractional places. The stress in GPa, positive in tension, and the forces in eV/Å are from r²SCAN+rVV10 on a mesh of 4×4×2 k-points. ε∞ is from r²SCAN on a mesh of 3×3×2. Shears are engineering strains, and tensors are listed as xx, yy, zz, yz, xz and xy. Our DFT code returned:

```
strain xx +1%
stress 0.5243 0.2150 0.2211 0.0068 -0.0010 -0.0091
ε∞ 3.251638 3.241424 3.270493 0.013059 -0.021412 0.006088
Mg1 0.00127 -0.00010 0.00271
Mg2 0.00889 -0.00521 -0.00771
Mg3 0.02514 0.01405 -0.00469
Mg4 -0.00028 -0.01535 -0.00479
Br1 -0.03608 -0.02334 0.00091
Br2 0.01031 0.00226 -0.02753
Br3 -0.01362 -0.00660 0.03322
Br4 0.05018 -0.01339 -0.00076
Br5 0.03752 -0.01418 0.00432
Br6 -0.00696 0.02433 -0.00356
Br7 -0.06421 -0.01626 -0.01196
Br8 0.00786 -0.00899 0.00068
Br9 -0.05521 0.01103 -0.00745
Br10 0.01673 0.02742 0.01686
Br11 0.01709 0.01214 -0.00685
Br12 -0.02730 0.00069 0.02512
Br13 -0.01170 -0.01435 0.00283
Br14 0.03323 -0.00155 -0.01385
Br15 0.01893 0.00132 -0.02270
Br16 -0.01296 0.00306 0.02390
Br17 0.03489 0.01058 0.00004
Br18 -0.01133 0.00290 0.00280
Ba1 0.03076 -0.00522 0.02323
Ba2 -0.02683 -0.00309 -0.00178
Ba3 0.03679 -0.00012 0.01303
Ba4 -0.03161 0.00262 -0.00765
Ba5 -0.03149 0.01534 -0.02836

strain xx -1%
stress -0.5650 -0.2267 -0.2297 -0.0054 0.0032 0.0072
ε∞ 3.291870 3.275265 3.305887 0.013264 -0.022388 0.005076
Mg1 -0.00074 0.00106 -0.00187
Mg2 -0.00944 0.00275 0.00396
Mg3 -0.02822 -0.01706 -0.00055
Mg4 -0.00223 0.02092 0.00744
Br1 0.03931 0.02552 0.00121
Br2 -0.01527 -0.00043 0.02518
Br3 0.01762 0.00881 -0.03270
Br4 -0.05463 0.01411 0.00002
Br5 -0.03598 0.01342 -0.00399
Br6 0.00698 -0.02662 0.00167
Br7 0.06890 0.01583 0.00851
Br8 -0.00847 0.01122 0.00130
Br9 0.05923 -0.01220 0.00767
Br10 -0.01785 -0.02932 -0.02133
Br11 -0.01700 -0.01213 0.00669
Br12 0.03286 -0.00263 -0.02247
Br13 0.01104 0.01553 -0.00228
Br14 -0.03733 0.00423 0.01390
Br15 -0.02181 -0.00305 0.02458
Br16 0.01633 -0.00222 -0.02718
Br17 -0.03797 -0.01143 0.00346
Br18 0.00905 -0.00342 0.00007
Ba1 -0.03379 0.00417 -0.01665
Ba2 0.03027 0.00187 0.00873
Ba3 -0.04325 0.00177 -0.01675
Ba4 0.03672 -0.00271 0.00139
Ba5 0.03565 -0.01798 0.02999

strain yy +1%
stress 0.2156 0.5465 0.2486 0.0062 0.0054 0.0111
ε∞ 3.255318 3.240332 3.270175 0.013466 -0.022250 0.005060
Mg1 -0.00171 -0.00730 -0.00375
Mg2 0.01469 -0.01032 -0.01324
Mg3 0.00748 -0.01693 0.00072
Mg4 -0.00252 0.00372 -0.00078
Br1 -0.00807 -0.06241 -0.00284
Br2 -0.00974 0.03058 -0.01176
Br3 0.00157 0.01381 0.01899
Br4 0.00921 -0.04097 0.01148
Br5 0.02157 -0.04202 0.00873
Br6 -0.00690 0.03516 -0.01396
Br7 -0.02105 -0.04701 -0.02181
Br8 0.01468 -0.02234 0.01414
Br9 -0.00765 0.04469 -0.01604
Br10 0.02439 0.03462 -0.01804
Br11 0.02417 0.03210 0.01065
Br12 0.01729 -0.04120 0.02492
Br13 -0.01729 -0.02307 -0.01307
Br14 -0.00270 0.05962 -0.01598
Br15 -0.01794 -0.03925 -0.01516
Br16 0.00651 0.03756 0.01998
Br17 -0.00426 0.03782 0.00750
Br18 -0.01622 0.05078 -0.00563
Ba1 -0.01332 -0.01511 0.00177
Ba2 0.00968 -0.03607 0.00888
Ba3 -0.00958 0.02209 -0.00668
Ba4 0.00697 0.02478 -0.00135
Ba5 -0.01924 -0.02333 0.03235

strain yy -1%
stress -0.2261 -0.5904 -0.2591 -0.0063 -0.0053 -0.0124
ε∞ 3.287855 3.276656 3.306204 0.012814 -0.021523 0.006203
Mg1 0.00278 0.00850 0.00452
Mg2 -0.01500 0.00860 0.00907
Mg3 -0.00794 0.01979 -0.00607
Mg4 0.00275 0.00139 0.00299
Br1 0.00664 0.06751 0.00676
Br2 0.00989 -0.03513 0.00953
Br3 -0.00316 -0.01715 -0.01690
Br4 -0.00978 0.04246 -0.01423
Br5 -0.02119 0.04439 -0.00836
Br6 0.00825 -0.03831 0.01377
Br7 0.02138 0.04762 0.02023
Br8 -0.01787 0.02652 -0.01294
Br9 0.00738 -0.04705 0.01856
Br10 -0.02407 -0.03648 0.01425
Br11 -0.02675 -0.03440 -0.01260
Br12 -0.01946 0.04743 -0.02245
Br13 0.01904 0.02532 0.01521
Br14 0.00487 -0.06695 0.01506
Br15 0.02198 0.04533 0.01703
Br16 -0.00906 -0.04432 -0.02360
Br17 0.00513 -0.03989 -0.00639
Br18 0.01791 -0.05518 0.00904
Ba1 0.01512 0.01877 0.00589
Ba2 -0.01042 0.04038 -0.00285
Ba3 0.00832 -0.02571 0.00377
Ba4 -0.00645 -0.02983 -0.00545
Ba5 0.01971 0.02642 -0.03381

strain zz +1%
stress 0.2204 0.2477 0.5787 0.0082 -0.0143 0.0023
ε∞ 3.255142 3.240812 3.271449 0.013247 -0.021435 0.005451
Mg1 0.00459 0.00058 0.02478
Mg2 -0.01523 0.00211 0.00215
Mg3 -0.00995 0.00006 -0.04389
Mg4 -0.00839 0.00939 -0.00575
Br1 -0.01501 -0.01547 -0.00137
Br2 -0.00750 0.00496 -0.07543
Br3 0.00272 -0.01200 0.07349
Br4 0.01358 -0.02132 0.00082
Br5 0.03854 -0.02165 0.04950
Br6 0.01114 0.00528 -0.00578
Br7 -0.02244 -0.00570 -0.02932
Br8 0.01060 -0.00841 -0.01535
Br9 -0.02236 0.01768 -0.02346
Br10 -0.03470 0.02557 0.01028
Br11 0.01489 0.00406 -0.00834
Br12 0.00542 0.00005 0.06045
Br13 -0.00725 -0.00597 -0.00403
Br14 -0.00682 0.01783 -0.04235
Br15 -0.00674 0.00055 -0.06673
Br16 0.00623 -0.00420 0.06101
Br17 0.01449 0.02347 -0.01816
Br18 -0.00156 0.00685 0.00678
Ba1 -0.00453 -0.00127 0.02654
Ba2 0.01345 0.00938 0.00699
Ba3 -0.01972 -0.01142 0.02081
Ba4 0.01917 -0.01270 0.02036
Ba5 0.02737 -0.00772 -0.02400

strain zz -1%
stress -0.2305 -0.2601 -0.6293 -0.0058 0.0103 -0.0039
ε∞ 3.288069 3.275976 3.304904 0.013062 -0.022473 0.005768
Mg1 -0.00446 0.00024 -0.02598
Mg2 0.01627 -0.00468 -0.00876
Mg3 0.01124 -0.00118 0.04319
Mg4 0.00872 -0.00431 0.00823
Br1 0.01447 0.01703 0.00274
Br2 0.00768 -0.00411 0.08257
Br3 -0.00506 0.01357 -0.07775
Br4 -0.01281 0.02257 -0.00059
Br5 -0.04020 0.01998 -0.05559
Br6 -0.01331 -0.00589 0.00297
Br7 0.02260 0.00400 0.02719
Br8 -0.01261 0.00864 0.02048
Br9 0.02223 -0.01881 0.02415
Br10 0.04058 -0.02759 -0.01417
Br11 -0.01602 -0.00186 0.00942
Br12 -0.00629 -0.00074 -0.06525
Br13 0.00761 0.00478 0.00357
Br14 0.00772 -0.01856 0.04984
Br15 0.00999 -0.00105 0.07685
Br16 -0.00789 0.00455 -0.07229
Br17 -0.01290 -0.02498 0.02414
Br18 0.00133 -0.00629 -0.00605
Ba1 0.00484 0.00184 -0.02068
Ba2 -0.01432 -0.00992 0.00023
Ba3 0.01809 0.01214 -0.02593
Ba4 -0.01867 0.01185 -0.02845
Ba5 -0.02879 0.00879 0.02594

strain yz +2%
stress 0.0072 0.0001 -0.0013 0.4280 0.0031 0.0100
ε∞ 3.272070 3.259293 3.289083 0.007349 -0.022359 0.004785
Mg1 0.00224 -0.00206 -0.00075
Mg2 0.00307 -0.01598 0.00382
Mg3 -0.01905 -0.01972 0.00402
Mg4 -0.00285 -0.01685 0.01873
Br1 0.00922 -0.00133 -0.02940
Br2 0.00362 -0.02494 0.00501
Br3 0.01181 0.03521 -0.02661
Br4 0.01026 0.02328 -0.04457
Br5 -0.00825 0.01659 -0.03045
Br6 -0.01818 -0.01738 0.00786
Br7 0.02240 -0.03302 -0.00391
Br8 0.00475 0.01072 -0.00688
Br9 -0.02941 -0.03421 0.03519
Br10 0.00095 -0.03467 0.03513
Br11 -0.00450 0.01732 -0.00456
Br12 -0.00428 0.03923 0.01081
Br13 0.01487 -0.01820 -0.00070
Br14 -0.00169 -0.02109 0.03223
Br15 0.00959 -0.02925 0.00870
Br16 0.01159 0.04137 -0.01210
Br17 -0.02012 0.01601 0.04530
Br18 -0.00299 0.00584 0.00593
Ba1 -0.00768 -0.01125 0.00581
Ba2 -0.01160 0.01353 0.02321
Ba3 0.01886 -0.00690 -0.03243
Ba4 0.00824 0.00671 -0.03165
Ba5 -0.00087 0.06105 -0.01771

strain yz -2%
stress -0.0173 -0.0247 -0.0294 -0.4280 -0.0030 -0.0103
ε∞ 3.271344 3.257519 3.287641 0.018979 -0.021501 0.006415
Mg1 -0.00152 0.00295 0.00194
Mg2 -0.00234 0.01379 -0.00776
Mg3 0.01931 0.01776 -0.01100
Mg4 0.00142 0.01997 -0.01718
Br1 -0.01098 0.00326 0.03371
Br2 -0.00523 0.02453 -0.00846
Br3 -0.01129 -0.03526 0.02854
Br4 -0.00996 -0.02196 0.03944
Br5 0.00910 -0.01655 0.03095
Br6 0.01846 0.02006 -0.00748
Br7 -0.02250 0.03103 0.00498
Br8 -0.00739 -0.01052 0.00788
Br9 0.02838 0.03201 -0.03052
Br10 0.00050 0.03501 -0.03416
Br11 0.00232 -0.01416 0.00199
Br12 0.00410 -0.04040 -0.00844
Br13 -0.01381 0.01592 0.00342
Br14 0.00298 0.01924 -0.03246
Br15 -0.00767 0.02848 -0.00730
Br16 -0.01131 -0.04107 0.00879
Br17 0.02184 -0.01895 -0.04373
Br18 0.00473 -0.00377 -0.00338
Ba1 0.01463 0.00676 0.00118
Ba2 0.00479 -0.01727 -0.01773
Ba3 -0.01343 0.01338 0.02950
Ba4 -0.01426 -0.00170 0.02321
Ba5 -0.00089 -0.06252 0.01406

strain xz +2%
stress -0.0135 0.0054 -0.0407 0.0042 0.3733 0.0080
ε∞ 3.272366 3.256608 3.288512 0.012756 -0.024941 0.005697
Mg1 -0.00152 0.00437 0.01335
Mg2 -0.01929 -0.00141 -0.01076
Mg3 -0.00133 -0.00554 -0.01776
Mg4 0.00372 -0.00757 -0.00658
Br1 0.00242 0.01391 -0.02727
Br2 -0.03809 0.00474 -0.02691
Br3 0.05674 0.00851 0.01162
Br4 -0.00389 0.01204 0.01871
Br5 0.00422 -0.01068 0.06434
Br6 -0.00667 -0.01256 0.02106
Br7 -0.00941 0.02073 -0.03998
Br8 0.00079 0.00211 0.01877
Br9 -0.00800 -0.03021 -0.03987
Br10 0.02800 -0.01280 -0.07372
Br11 -0.01478 -0.00460 0.02986
Br12 0.03541 -0.00684 0.01991
Br13 0.00873 0.01337 -0.01467
Br14 -0.02858 0.00734 -0.01226
Br15 -0.03089 0.00819 -0.02680
Br16 0.03659 0.01187 0.01598
Br17 0.00294 -0.02191 0.02011
Br18 0.00239 -0.00790 -0.00756
Ba1 0.02654 -0.01189 -0.00021
Ba2 -0.00932 -0.00071 0.03480
Ba3 0.02733 0.01844 -0.02672
Ba4 -0.00725 0.00930 0.02423
Ba5 -0.05683 -0.00032 0.03835

strain xz -2%
stress -0.0053 -0.0160 0.0089 -0.0019 -0.3733 -0.0092
ε∞ 3.270871 3.260408 3.288060 0.013552 -0.018878 0.005494
Mg1 0.00262 -0.00365 -0.01323
Mg2 0.02135 -0.00183 0.00951
Mg3 0.00137 0.00361 0.01204
Mg4 -0.00495 0.01346 0.00976
Br1 -0.00132 -0.01202 0.02872
Br2 0.03937 -0.00358 0.02703
Br3 -0.05817 -0.00603 -0.01568
Br4 0.00169 -0.01167 -0.01973
Br5 -0.00524 0.00898 -0.06659
Br6 0.00177 0.01092 -0.02165
Br7 0.01188 -0.02247 0.04038
Br8 -0.00048 -0.00049 -0.01596
Br9 0.01044 0.02960 0.04259
Br10 -0.01841 0.00897 0.06348
Br11 0.01464 0.00685 -0.02961
Br12 -0.03755 0.00595 -0.01855
Br13 -0.01023 -0.01359 0.01527
Br14 0.03148 -0.00742 0.01327
Br15 0.03489 -0.00910 0.03100
Br16 -0.03994 -0.01212 -0.02027
Br17 -0.00417 0.02135 -0.01599
Br18 -0.00382 0.00885 0.00993
Ba1 -0.02365 0.01569 0.00325
Ba2 0.00659 0.00216 -0.02866
Ba3 -0.02491 -0.02090 0.01951
Ba4 0.00447 -0.01372 -0.03260
Ba5 0.05025 0.00219 -0.02723

strain xy +2%
stress -0.0304 0.0072 -0.0003 0.0113 0.0093 0.3659
ε∞ 3.272246 3.257442 3.288200 0.011616 -0.022090 0.004021
Mg1 -0.00038 -0.00536 0.00517
Mg2 -0.00405 0.01578 -0.00438
Mg3 0.04578 0.02725 -0.01888
Mg4 -0.03183 -0.02749 -0.02937
Br1 -0.03263 -0.00998 0.01624
Br2 -0.00219 -0.02599 0.00576
Br3 -0.02962 0.00894 0.01631
Br4 -0.02487 0.01790 0.00685
Br5 -0.03176 0.04052 -0.00425
Br6 0.04991 0.00285 -0.00924
Br7 -0.02382 -0.03175 0.02016
Br8 -0.02647 0.03292 0.00301
Br9 0.02025 -0.01585 -0.02927
Br10 0.05717 0.04322 0.00078
Br11 0.02948 0.03843 -0.00166
Br12 0.01084 0.04017 -0.00722
Br13 -0.03432 -0.02181 0.01178
Br14 -0.02660 -0.01258 0.00434
Br15 0.00956 -0.04218 0.00662
Br16 -0.00059 0.02671 0.01566
Br17 0.00827 -0.00752 -0.01738
Br18 0.01925 -0.03801 -0.00438
Ba1 -0.00857 -0.02557 0.00000
Ba2 -0.01041 0.01593 -0.00804
Ba3 -0.00247 -0.01415 0.01329
Ba4 0.00622 0.00853 0.01062
Ba5 0.03384 -0.04091 -0.00252

strain xy -2%
stress 0.0021 -0.0398 -0.0127 -0.0089 -0.0078 -0.3673
ε∞ 3.270413 3.258804 3.288282 0.014540 -0.021771 0.007131
Mg1 0.00148 0.00693 -0.00434
Mg2 0.00351 -0.01605 0.00075
Mg3 -0.04739 -0.03161 0.01265
Mg4 0.03281 0.03660 0.03121
Br1 0.03430 0.01545 -0.01285
Br2 0.00147 0.02681 -0.00691
Br3 0.03203 -0.00810 -0.01648
Br4 0.01905 -0.01425 -0.00904
Br5 0.03133 -0.03831 0.00460
Br6 -0.04800 -0.00649 0.00998
Br7 0.02930 0.03321 -0.02178
Br8 0.02466 -0.02798 -0.00221
Br9 -0.01506 0.01147 0.03142
Br10 -0.06320 -0.05260 -0.00415
Br11 -0.03174 -0.04121 -0.00007
Br12 -0.00970 -0.04028 0.00908
Br13 0.03524 0.02521 -0.00988
Br14 0.02215 0.01259 -0.00247
Br15 -0.00908 0.04234 -0.00385
Br16 0.00080 -0.02771 -0.01977
Br17 -0.01134 0.00475 0.01922
Br18 -0.01785 0.03329 0.00812
Ba1 0.01041 0.02699 0.00661
Ba2 0.00814 -0.01316 0.01420
Ba3 0.00192 0.01198 -0.01715
Ba4 -0.00591 -0.01228 -0.01721
Ba5 -0.02935 0.04242 0.00032
```

For the strain xx, ε∞ xx has the slope (3.251638 − 3.291870)/0.02 = -2.0116. The slope of the inverse is −ε∞⁻¹ (slope) ε∞⁻¹. Here and for the indices, ε∞ is the unstrained one of the permittivity's run, from a mesh of 3×3×2, whose xx, yy, zz, yz, xz and xy are 3.2764, 3.2599, 3.2891, 0.0136, -0.0213, 0.0057. With the light's pairs xx, yy, zz, yz, xz and xy as rows and the strains as columns, and averaged over the symmetry, p with the atoms held is:

```
 0.187   0.152   0.153  -0.002  -0.003  -0.004
 0.159   0.171   0.165  -0.004   0.009   0.003
 0.164   0.167   0.155  -0.004  -0.001   0.000
 0.000  -0.004  -0.002   0.027   0.002   0.007
-0.002   0.005  -0.003   0.002   0.014   0.001
-0.005   0.005   0.001   0.004  -0.001   0.007
```

The strain's forces shift the atoms by the inverse of the force constants times those forces, and the Raman tensors turn the shifts into a further change of ε∞, 4π/V times their product. That adds:

```
 0.033   0.084   0.056  -0.012   0.003   0.004
 0.053   0.024   0.040  -0.016  -0.007  -0.003
 0.060   0.070   0.051  -0.012   0.003   0.000
 0.001   0.015   0.011  -0.015  -0.002   0.003
-0.001   0.006   0.004   0.006  -0.003  -0.001
 0.007  -0.002   0.000  -0.008   0.003  -0.014
```

So the whole tensor is:

```
 0.221   0.235   0.209  -0.013   0.000  -0.001
 0.212   0.195   0.206  -0.021   0.002   0.000
 0.223   0.237   0.206  -0.015   0.002   0.001
 0.001   0.010   0.009   0.012   0.000   0.010
-0.003   0.012   0.001   0.008   0.011   0.000
 0.002   0.003   0.001  -0.004   0.002  -0.007
```

The strain xx was repeated from a mesh of 4×4×2, which returned these values of ε∞ for its two senses:

```
3.255515 3.242733 3.271158 0.013348 -0.021111 0.006141
3.296486 3.276605 3.306617 0.013562 -0.022068 0.005123
```

Its largest entry is p₃₂ = 0.237. The tests of the frequencies move the ions' part by up to 0.0004, and the Raman tensors' error by up to 0.0005. That repeat moves its column by up to 0.0034. In quadrature, and rounded up, that is ±0.004. The cutoff and the size of the strains weren't tested.

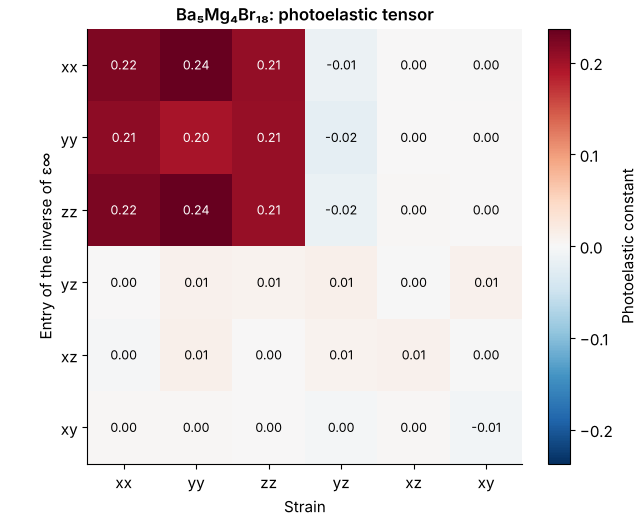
The photoelastic constants of polymorph S1 of Ba5Mg4Br18, with the atoms free: the change of each entry of the inverse of ε∞ for each strain.

The same stresses and forces give the elastic constants in GPa, with the atoms free:

```
33.2  16.2  17.2   2.3   0.3  -1.1
16.2  26.3  18.8   4.3   2.1   0.9
17.2  18.8  38.2   5.5  -2.5   0.1
 2.3   4.3   5.5  12.0   0.3   1.0
 0.3   2.1  -2.5   0.3  11.9   1.1
-1.1   0.9   0.1   1.0   1.1  11.0
```

Their inverse gives the strains for a pressure of 1 GPa as -1.3946, -2.5405, -0.9577, 1.6236, 0.2522, -0.0996%. Through p, ε∞ then changes by 0.12109, 0.10859 and 0.12279 along x, y and z, and over 2n that is 0.03345, 0.03007 and 0.03385 in the index for each GPa.

Sound bends light in proportion to n⁶p²/ρv³. The density ρ is 4309 kg/m³, and the speed v of a compression along each axis, taken as √(C/ρ) with that axis's own constant, is 2777, 2472 and 2978 m/s. With the light's polarisation as rows and the sound's direction as columns, the figures in 10⁻¹⁵ s³/kg are:

```
18.59  29.97  13.51
16.86  20.29  12.90
19.20  30.72  13.27
```

That leaves out the coupling to shear waves along an axis of low symmetry.

The error bars are numerical, and rounded up. They leave out the functional's own error, which is usually the larger, and all effects of temperature.

These are this log's own runs. The modes and the unstrained crystal's tensors are from those of the earlier logs, whose wall times name their builds.

```
Our DFT code, r²SCAN+rVV10, the stress and forces of a strained cell: 27 atoms (P1 at rest), 4×4×2 k-points, 500 eV, 11 s (median of 12 runs) on one NVIDIA H100 GPU
Our DFT code, r²SCAN, ε∞ of a strained cell: 27 atoms (P1 at rest), 3×3×2 k-points, 500 eV, 45 s (median of 12 runs) on one NVIDIA H100 GPU; the unmoved cell's ε∞ took 5 s, but in a newer build
Our DFT code, r²SCAN, ε∞ of a strained cell, from a finer mesh: 27 atoms (P1 at rest), 4×4×2 k-points, 500 eV, 74 s (median of 2 runs) on one NVIDIA H100 GPU
```
